# The electronic properties of each polymorph of Na2Li3In2Cu3Ag2Sn4S2O12

The nominal charges in Na2Li3In2Cu3Ag2Sn4S2O12 are Na +1, Li +1, In +1, Cu +1, Ag +1, Sn +4, S -2 and O -2. A search with a learned interatomic potential found its low states, of which a few were chosen to stand for the rest. The states were relaxed in DFT (VASP 6.6.1, r²SCAN+rVV10, PAW, a cutoff of 600 eV, no spin-orbit coupling and no U), keeping their symmetry. They were picked by the potential's energies, as the lowest states of the close polymorphs and of some unlike ones, with samples of the orderings, so some low states are left out. The relaxations used a coarser k-mesh than the final energies and bands. A structure is given by its space group, its conventional cell in Å and degrees, and one atom of each site, with its Wyckoff position and fractional coordinates. Wave vectors and meshes refer to the primitive cell that was calculated, which isn't always the one printed. An atom's neighbours are those within 1.2 times the distance of its nearest, with each distance scaled by the two atoms' covalent radii, and any within the sum of those radii.

The states, with their space group (at a looser tolerance than in the listed structures), their energy in meV per atom above the lowest in DFT and in the learned potential, their volume in Å³/atom, and their r²SCAN+rVV10 gap in eV:
F1-1 (one ordering of polymorph F1), P1: 0.0, +0.5, 14.09, 0.71 (1.50 in the hybrid)
S7 (an ordered state), P1: +3.8, +4.8, 14.08, 0.79 (1.56 in the hybrid)
S3 (an ordered state), P1: +3.9, +3.9, 14.12, 0.70 (1.48 in the hybrid)
S8 (an ordered state), P1: +4.0, +4.9, 14.09, 0.75 (1.53 in the hybrid)
S5 (an ordered state), P1: +4.2, +4.0, 14.14, 0.70 (1.47 in the hybrid), not fully relaxed
S4 (an ordered state), P1: +4.2, +4.0, 14.11, 0.69 (1.49 in the hybrid)
S9 (an ordered state), P1: +4.4, +4.9, 14.05, 0.72 (1.52 in the hybrid)
S1 (an ordered state), P1: +11.6, 0.0, 15.70, 1.65 (2.50 in the hybrid)
S15 (an ordered state), P1: +17.1, +5.3, 15.81, 1.66 (2.55 in the hybrid)
F1-SQS (a special quasirandom structure of polymorph F1), P1: +68.9, +68.8, 14.76, 0.46 (1.07 in the hybrid)
The hybrid's share of exact exchange is 1/ε∞. For S1, F1-SQS, S15, S3, S4, S5, S8, S7 and S9 it was taken from another low structure's ε∞. Any other ordering takes its framework's.

The polymorphs in DFT, with the static energy of the lowest state calculated for each, in meV per atom above the lowest of all and then against the competing mixture:
F1: 0.0, +154.0
S7: +3.8, +157.8
S3: +3.9, +157.9
S8: +4.0, +157.9
S5: +4.2, +158.2
S4: +4.2, +158.2
S9: +4.4, +158.4
S1: +11.6, +165.6
S15: +17.1, +171.1
In static DFT Na2Li3In2Cu3Ag2Sn4S2O12 lies 154.0 meV/atom above SnO2, NaInSnO4, In2O3, NaInS2, Li2SnO3, Cu, Ag and NaCu5S3, which are DFT's lowest mixture of the solids that the potential put in a mixture at any temperature. With the potential's free energies shifted by DFT, the lowest polymorph with DFT and its free energy above the products in meV per atom are F1 at +152.9 at 100 K, F1 at +150.6 at 300 K, F1 at +149.0 at 450 K, F1 at +147.8 at 600 K and F1 at +145.1 at 900 K. On that basis, at 100, 300, 450, 600 and 900 K Na2Li3In2Cu3Ag2Sn4S2O12 is unstable, and would split into Ag, Cu, In2O3, Li2SnO3, NaCu5S3, NaInS2, NaInSnO4 and SnO2.

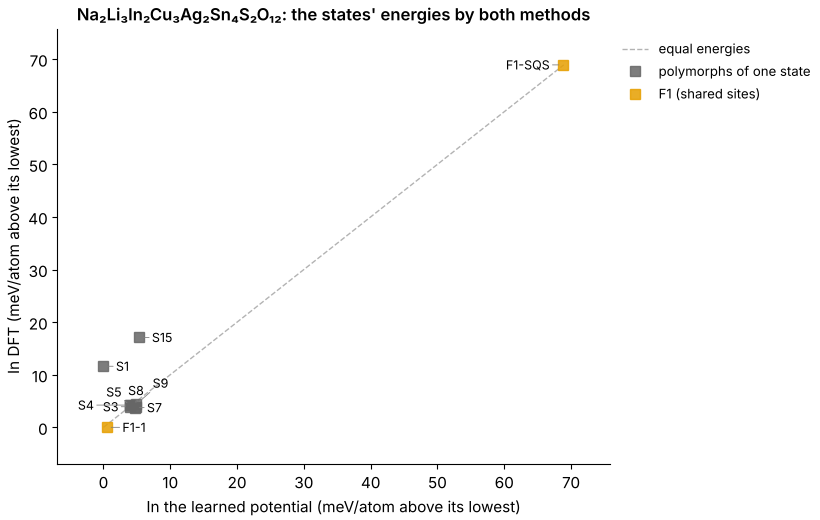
The static energies of the 10 states calculated in r²SCAN+rVV10 against the learned potential's, by polymorph. DFT puts F1-1 lowest, and the potential's lowest of these, S1, 11.6 meV/atom above it. After a common shift the two differ by 4.8 meV/atom, as a root mean square.

## Each polymorph's properties

The polymorphs' properties are for static structures, with no thermal expansion and no shift of the gap by vibrations.

Polymorph F1, from its one ordering with a weight in DFT, F1-1:
volume: 14.09 Å³/atom
r²SCAN+rVV10 gap: 0.710 eV
r²SCAN+rVV10 direct gap: 0.763 eV
gap in the hybrid: 1.498 eV
mean inverse hole mass: 0.64 per electron mass
mean inverse electron mass: 1.28 per electron mass
framework's ε∞: 6.34

Polymorph S7, which is taken as one ordered structure:
volume: 14.08 Å³/atom
r²SCAN+rVV10 gap: 0.788 eV
r²SCAN+rVV10 direct gap: 0.826 eV
gap in the hybrid: 1.560 eV
mean inverse hole mass: 0.68 per electron mass
mean inverse electron mass: 1.31 per electron mass

Polymorph S3, which is taken as one ordered structure:
volume: 14.12 Å³/atom
r²SCAN+rVV10 gap: 0.703 eV
r²SCAN+rVV10 direct gap: 0.758 eV
gap in the hybrid: 1.479 eV
mean inverse hole mass: 0.74 per electron mass
mean inverse electron mass: 1.33 per electron mass

Polymorph S8, which is taken as one ordered structure:
volume: 14.09 Å³/atom
r²SCAN+rVV10 gap: 0.752 eV
r²SCAN+rVV10 direct gap: 0.783 eV
gap in the hybrid: 1.530 eV
mean inverse hole mass: 0.59 per electron mass
mean inverse electron mass: 1.30 per electron mass

Polymorph S5, which is taken as one ordered structure:
volume: 14.14 Å³/atom
r²SCAN+rVV10 gap: 0.697 eV
r²SCAN+rVV10 direct gap: 0.754 eV
gap in the hybrid: 1.470 eV
mean inverse hole mass: 0.81 per electron mass
mean inverse electron mass: 1.34 per electron mass

Polymorph S4, which is taken as one ordered structure:
volume: 14.11 Å³/atom
r²SCAN+rVV10 gap: 0.688 eV
r²SCAN+rVV10 direct gap: 0.753 eV
gap in the hybrid: 1.490 eV
mean inverse hole mass: 0.87 per electron mass
mean inverse electron mass: 1.19 per electron mass

Polymorph S9, which is taken as one ordered structure:
volume: 14.05 Å³/atom
r²SCAN+rVV10 gap: 0.716 eV
r²SCAN+rVV10 direct gap: 0.741 eV
gap in the hybrid: 1.521 eV
mean inverse hole mass: 0.52 per electron mass
mean inverse electron mass: 1.21 per electron mass

Polymorph S1, which is taken as one ordered structure:
volume: 15.70 Å³/atom
r²SCAN+rVV10 gap: 1.645 eV
r²SCAN+rVV10 direct gap: 1.680 eV
gap in the hybrid: 2.500 eV
mean inverse hole mass: 0.26 per electron mass
mean inverse electron mass: 0.82 per electron mass

Polymorph S15, which is taken as one ordered structure:
volume: 15.81 Å³/atom
r²SCAN+rVV10 gap: 1.655 eV
r²SCAN+rVV10 direct gap: 1.677 eV
gap in the hybrid: 2.550 eV
mean inverse hole mass: 0.50 per electron mass
mean inverse electron mass: 0.84 per electron mass

The mean density of states of polymorph F1 at 300 K, per eV and atom, every 0.2 eV from -8 eV, with each ordering's valence top or Fermi level at 0:
0.35 0.19 0.02 0.14 0.17 0.18 0.18 0.33 0.43 0.41 0.44 0.51 0.47 0.53 0.65 0.78 0.86 0.82 0.93 1.11 0.98 0.89 0.88 0.90 0.88 1.03 1.01 0.81 0.67 0.68 0.61 0.64 0.61 0.40 0.42 0.37 0.27 0.30 0.14 0.15 0.10 0.00 0.00 0.00 0.02 0.05 0.10 0.07 0.13 0.22 0.17 0.11 0.14 0.19 0.16 0.18 0.16 0.20 0.28 0.27 0.26 0.28 0.25 0.26 0.23 0.29 0.26 0.24 0.26 0.28 0.29 0.34 0.31 0.38 0.35 0.33 0.36 0.39 0.34 0.41 0.39 0.35 0.35 0.39 0.40 0.39 0.41 0.43

The mean density of states of polymorph F1 at 900 K, per eV and atom, every 0.2 eV from -8 eV, with each ordering's valence top or Fermi level at 0:
0.35 0.19 0.02 0.14 0.17 0.18 0.18 0.33 0.43 0.41 0.44 0.51 0.47 0.53 0.65 0.78 0.86 0.82 0.93 1.11 0.98 0.89 0.88 0.90 0.88 1.03 1.01 0.81 0.67 0.68 0.61 0.64 0.61 0.40 0.42 0.37 0.27 0.30 0.14 0.15 0.10 0.00 0.00 0.00 0.02 0.05 0.10 0.07 0.13 0.22 0.17 0.11 0.14 0.19 0.16 0.18 0.16 0.20 0.28 0.27 0.26 0.28 0.25 0.26 0.23 0.29 0.26 0.24 0.26 0.28 0.29 0.34 0.31 0.38 0.35 0.33 0.36 0.39 0.34 0.41 0.39 0.35 0.35 0.39 0.40 0.39 0.41 0.43

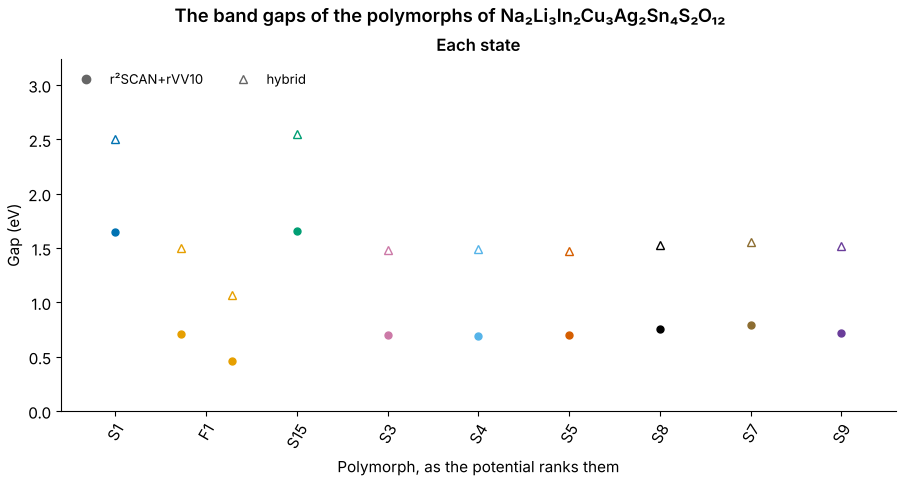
The gaps of each polymorph's states that have DFT, with the hybrid's as triangles; in r²SCAN+rVV10 S1 has 1.65 eV.

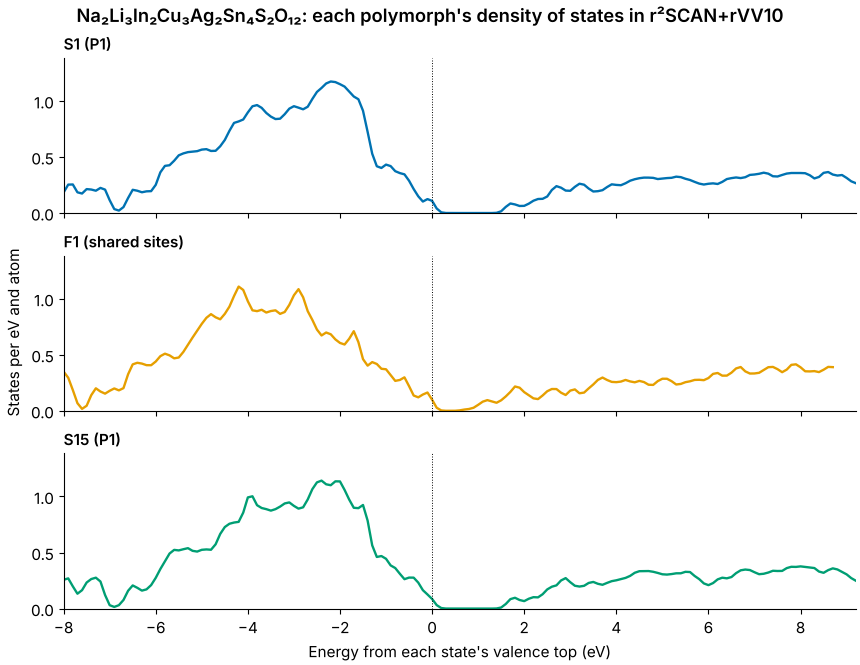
The density of states of S1, F1 and S15, the lowest 3 polymorphs in the potential at 300 K that have DFT. Each state's valence top is put at 0, and each is smeared by 0.1 eV.
